# Bound pairs of defects: K16CaPb11Br32O4, polymorph F1

The nominal charges in K16CaPb11Br32O4 are K +1, Ca +2, Pb +2, Br -1 and O -2.

Defects of opposite charge attract, and two antisites that undo each other can sit side by side. So the cheapest neutral exchanges or pairs of vacancies were put in one cell and relaxed, the first on its chosen site and the second on the nearest site of its kind. A vacancy near its own interstitial wasn't tried. Such a pair may heal, but where it doesn't it can be much cheaper than the two apart. Such a cell is neutral, but its dipole still meets its images. That is taken away as for two point charges, of the size that the two have when apart, in the static permittivity, and half of it joins the error bar, taken at their nominal charges if those are larger.

The supercell of 64 atoms, the settings of VASP's r²SCAN+rVV10, the formation energy and the crystal's chemical potentials are those of the native point defects. There the perfect cell's energy was −1256.0803 eV, and HSE06's band edges gave E_v = −0.820 eV and a gap of 4.22 eV.

## The Ca-on-Pb antisite with the Pb-on-Ca antisite

The two sites are 3.83 Å apart in the perfect crystal. VASP printed this energy after each step of the relaxation, in eV, and then these last iterations.

```
   1 F= -.12554280E+04 E0= -.12554280E+04  d E =-.125255E-42
   1 F= -.12558984E+04 E0= -.12558984E+04  d E =-.125590E+04
   2 F= -.12559753E+04 E0= -.12559753E+04  d E =-.125598E+04
   3 F= -.12559965E+04 E0= -.12559965E+04  d E =-.125600E+04
   4 F= -.12560045E+04 E0= -.12560045E+04  d E =-.125600E+04
   5 F= -.12560076E+04 E0= -.12560076E+04  d E =-.125601E+04
   6 F= -.12560095E+04 E0= -.12560095E+04  d E =-.125601E+04
   7 F= -.12560109E+04 E0= -.12560109E+04  d E =-.125601E+04
   8 F= -.12560111E+04 E0= -.12560111E+04  d E =-.125601E+04
   9 F= -.12560124E+04 E0= -.12560124E+04  d E =-.125601E+04
  10 F= -.12560142E+04 E0= -.12560142E+04  d E =-.125601E+04
   1 F= -.12560146E+04 E0= -.12560146E+04  d E =-.213758E-14

       N       E                     dE             d eps       ncg     rms          rms(c)
...
DAV:   3    -0.125601384773E+04    0.48866E-01   -0.14637E-01   640   0.846E-01    0.483E-01
DAV:   4    -0.125601451181E+04   -0.66408E-03   -0.68850E-02   688   0.530E-01    0.276E-01
DAV:   5    -0.125601478384E+04   -0.27203E-03   -0.93096E-03   600   0.235E-01    0.213E-01
DAV:   6    -0.125601476773E+04    0.16108E-04   -0.21034E-03   568   0.102E-01    0.905E-02
DAV:   7    -0.125601462489E+04    0.14285E-03   -0.62845E-04   472   0.735E-02    0.494E-02
DAV:   8    -0.125601462304E+04    0.18497E-05   -0.55916E-04   488   0.605E-02
   1 F= -.12560146E+04 E0= -.12560146E+04  d E =-.213758E-14

  free  energy   TOTEN  =     -1256.01462304 eV
  energy  without entropy=    -1256.01462304  energy(sigma->0) =    -1256.01462304
```

With the other k-point the same atoms gave this.

```
   1 F= -.12560222E+04 E0= -.12560222E+04  d E =-.115482E-61
```

Among the native defects, the two relaxed states gave these values.

| State | E_defect − E_perfect (eV) | Far atoms' constant (V) | E_corr (eV) | E_f against the pure elements, at E_F = 0 (eV) |
|---|---|---|---|---|
| Ca-on-Pb antisite at 0 | 45.394 | 0.000 | 0.000 | −3.76 |
| Pb-on-Ca antisite at 0 | −45.284 | 0.000 | 0.000 | 3.87 |

The pair's cell lies −1256.0146 − (−1256.0803) = 0.066 eV from the perfect one, and its largest force ended at 0.024 eV/Å. The relaxation and the second sampling of k took 20 min of wall time on 16 CPU cores. Far apart the two are cheapest at charges 0 and 0, where they cost (45.394) + (0.000) + (−45.284) + (0.000) = 0.110 eV, counting each one's difference and its correction. Their binding energy is 0.110 − (0.066) = 0.04 ± 0.01 eV, where a positive value means that they attract. The error bar covers the k-points, the corrections and the three relaxations, and leaves out strain between images and the functional. An exchange adds and removes nothing, so the pair costs 0.07 eV under any conditions.

## The K-on-Pb antisite with the Pb-on-K antisite

The two sites are 3.94 Å apart in the perfect crystal. VASP printed this energy after each step of the relaxation, in eV, and then these last iterations.

```
   1 F= -.12549472E+04 E0= -.12549472E+04  d E =-.206435E-33
   1 F= -.12557500E+04 E0= -.12557500E+04  d E =-.125575E+04
   2 F= -.12558981E+04 E0= -.12558981E+04  d E =-.125590E+04
   3 F= -.12559264E+04 E0= -.12559264E+04  d E =-.125593E+04
   4 F= -.12559477E+04 E0= -.12559477E+04  d E =-.125595E+04
   5 F= -.12559584E+04 E0= -.12559584E+04  d E =-.125596E+04
   6 F= -.12559635E+04 E0= -.12559635E+04  d E =-.125596E+04
   7 F= -.12559690E+04 E0= -.12559690E+04  d E =-.125597E+04
   8 F= -.12559700E+04 E0= -.12559700E+04  d E =-.125597E+04
   9 F= -.12559735E+04 E0= -.12559735E+04  d E =-.125597E+04
  10 F= -.12559760E+04 E0= -.12559760E+04  d E =-.125598E+04
  11 F= -.12559782E+04 E0= -.12559782E+04  d E =-.125598E+04
  12 F= -.12559791E+04 E0= -.12559791E+04  d E =-.125598E+04
   1 F= -.12559799E+04 E0= -.12559799E+04  d E =-.101414E-12

       N       E                     dE             d eps       ncg     rms          rms(c)
...
DAV:   4    -0.125598018072E+04   -0.89922E-03   -0.77303E-02   664   0.545E-01    0.300E-01
DAV:   5    -0.125598005004E+04    0.13068E-03   -0.87773E-03   624   0.230E-01    0.254E-01
DAV:   6    -0.125598009569E+04   -0.45653E-04   -0.56974E-03   536   0.140E-01    0.113E-01
DAV:   7    -0.125597995946E+04    0.13623E-03   -0.72840E-04   504   0.708E-02    0.879E-02
DAV:   8    -0.125597985369E+04    0.10577E-03   -0.14963E-03   536   0.106E-01    0.376E-02
DAV:   9    -0.125597988896E+04   -0.35273E-04   -0.53335E-04   440   0.472E-02
   1 F= -.12559799E+04 E0= -.12559799E+04  d E =-.101414E-12

  free  energy   TOTEN  =     -1255.97988896 eV
  energy  without entropy=    -1255.97988896  energy(sigma->0) =    -1255.97988896
```

With the other k-point the same atoms gave this.

```
   1 F= -.12559779E+04 E0= -.12559779E+04  d E =-.181045E-11
```

Among the native defects, the two relaxed states gave these values.

| State | E_defect − E_perfect (eV) | Far atoms' constant (V) | E_corr (eV) | E_f against the pure elements, at E_F = 0 (eV) |
|---|---|---|---|---|
| K-on-Pb antisite at −1 | 49.350 | 0.124 | 0.277 | 0.26 |
| Pb-on-K antisite at +1 | −49.541 | −0.125 | 0.277 | 0.11 |

The pair's cell lies −1255.9799 − (−1256.0803) = 0.100 eV from the perfect one, and its largest force ended at 0.014 eV/Å. The relaxation and the second sampling of k took 22 min of wall time on 16 CPU cores. Far apart the two are cheapest at charges −1 and +1, where they cost (49.350) + (0.277) + (−49.541) + (0.277) = 0.363 eV, counting each one's difference and its correction. Two such point charges attract by 0.380 eV among their images and by 0.367 eV alone, so +0.013 eV is added to the pair's cell. Their binding energy is 0.363 − (0.114) = 0.25 ± 0.07 eV, where a positive value means that they attract. The error bar covers the k-points, the corrections and the three relaxations, and leaves out strain between images and the functional. An exchange adds and removes nothing, so the pair costs 0.11 eV under any conditions.

## The Ca-on-K antisite with the K-on-Ca antisite

The two sites are 8.48 Å apart in the perfect crystal. VASP printed this energy after each step of the relaxation, in eV, and then these last iterations.

```
   1 F= -.12532837E+04 E0= -.12532837E+04  d E =-.428967E-12
   1 F= -.12547813E+04 E0= -.12547813E+04  d E =-.125478E+04
   2 F= -.12552058E+04 E0= -.12552058E+04  d E =-.125521E+04
   3 F= -.12553304E+04 E0= -.12553304E+04  d E =-.125533E+04
   4 F= -.12554413E+04 E0= -.12554413E+04  d E =-.125544E+04
   5 F= -.12554782E+04 E0= -.12554782E+04  d E =-.125548E+04
   6 F= -.12555136E+04 E0= -.12555136E+04  d E =-.125551E+04
   7 F= -.12555224E+04 E0= -.12555224E+04  d E =-.125552E+04
   8 F= -.12555312E+04 E0= -.12555312E+04  d E =-.125553E+04
   9 F= -.12555357E+04 E0= -.12555357E+04  d E =-.125554E+04
  10 F= -.12555384E+04 E0= -.12555384E+04  d E =-.125554E+04
  11 F= -.12555416E+04 E0= -.12555416E+04  d E =-.125554E+04
  12 F= -.12555438E+04 E0= -.12555438E+04  d E =-.125554E+04
  13 F= -.12555453E+04 E0= -.12555453E+04  d E =-.125555E+04
  14 F= -.12555462E+04 E0= -.12555462E+04  d E =-.125555E+04
   1 F= -.12555468E+04 E0= -.12555468E+04  d E =-.118243E-60

       N       E                     dE             d eps       ncg     rms          rms(c)
...
DAV:   4    -0.125554763885E+04   -0.10054E-03   -0.13879E-01   672   0.812E-01    0.385E-01
DAV:   5    -0.125554790741E+04   -0.26856E-03   -0.21716E-02   624   0.328E-01    0.360E-01
DAV:   6    -0.125554742315E+04    0.48426E-03   -0.69018E-03   576   0.168E-01    0.171E-01
DAV:   7    -0.125554698292E+04    0.44024E-03   -0.14289E-03   560   0.103E-01    0.928E-02
DAV:   8    -0.125554678086E+04    0.20205E-03   -0.57326E-04   472   0.107E-01    0.693E-02
DAV:   9    -0.125554681603E+04   -0.35165E-04   -0.97304E-04   528   0.628E-02
   1 F= -.12555468E+04 E0= -.12555468E+04  d E =-.118243E-60

  free  energy   TOTEN  =     -1255.54681603 eV
  energy  without entropy=    -1255.54681603  energy(sigma->0) =    -1255.54681603
```

With the other k-point the same atoms gave this.

```
   1 F= -.12555552E+04 E0= -.12555552E+04  d E =-.301189E-18
```

Among the native defects, the two relaxed states gave these values.

| State | E_defect − E_perfect (eV) | Far atoms' constant (V) | E_corr (eV) | E_f against the pure elements, at E_F = 0 (eV) |
|---|---|---|---|---|
| Ca-on-K antisite at +1 | −3.983 | −0.049 | 0.201 | −3.56 |
| K-on-Ca antisite at −1 | 4.245 | 0.051 | 0.203 | 4.23 |

The pair's cell lies −1255.5468 − (−1256.0803) = 0.533 eV from the perfect one, and its largest force ended at 0.032 eV/Å. The relaxation and the second sampling of k took 21 min of wall time on 16 CPU cores. Far apart the two are cheapest at charges +1 and −1, where they cost (−3.983) + (0.201) + (4.245) + (0.203) = 0.667 eV, counting each one's difference and its correction. Two such point charges attract by 0.222 eV among their images and by 0.167 eV alone, so +0.055 eV is added to the pair's cell. Their binding energy is 0.667 − (0.589) = 0.08 ± 0.08 eV, where a positive value means that they attract. The error bar covers the k-points, the corrections and the three relaxations, and leaves out strain between images and the functional. An exchange adds and removes nothing, so the pair costs 0.59 eV under any conditions.

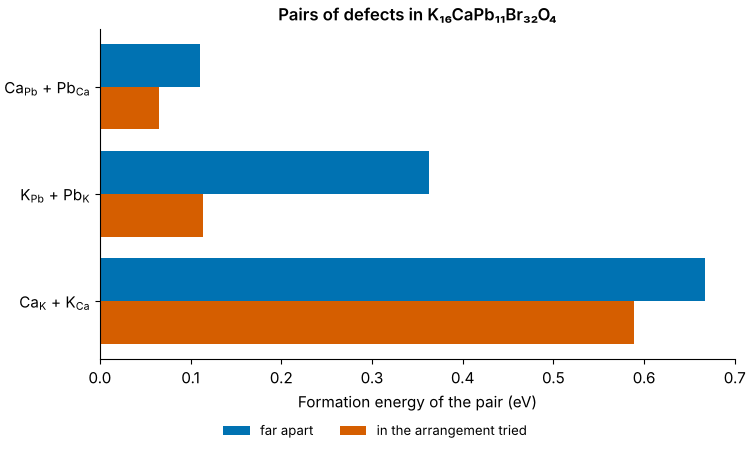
Each neutral pair's formation energy with its two defects far apart, and with the second on the nearest site of its kind to the first one's chosen site, which needn't be the closest pair in the crystal. The difference is their binding energy. A subscript is the site.

One arrangement of each pair was tried: the first defect on its chosen site, and the second on the nearest to that, which needn't be its own best. Another may bind more strongly.
